# Valence photoemission: CsNa5O3, polymorph S1

The nominal charges in CsNa5O3 are Cs +1, Na +1 and O -2.

An X-ray ejects a valence electron from close to a nucleus, where its orbital is much as in the free atom. So the spectrum is the density of filled states, with each element's s, p, d and f parts weighted by that atomic shell's cross-section: I(E) = Σ (σ/s) × D(E), with s the share that is explained below. The weights fall at different rates as the photons harden, so two photon energies tell the orbitals apart.

The states are from r²SCAN, at a cutoff of 500 eV, on the structure that r²SCAN+rVV10 relaxed, and are repeated in LAK, a meta-GGA of another design, for an error bar. Their energies are Kohn–Sham levels, which put localised bands at too small a binding energy. Spin–orbit splitting, satellites, lifetimes and the angle of emission are left out. Spectra are broadened to 0.6 eV at half height.

A cross-section is for a whole electron, while D(E) counts only the part of each state that lies inside the atoms' spheres. So each cross-section is divided by the share of the free atom's orbital that lies inside the same sphere. That is rough where the share is small, as for a cation's empty outer shells.

Nothing bound by more than 34 eV is shown.

Polymorph S1 has the space group P4/nmm and 18 atoms in its cell.

For reference, Na2O and Cs2O are relaxed in the same way and put through the same calculation. They made up the lowest mixture of competing phases at 0 K in the learned potential of the structure search. DFT may favour another mixture, so a sample that split could hold other phases, with other spectra.

The cross-sections are calculated for free atoms in their ground configurations, in the Hartree–Fock–Slater model, without relativity. For each electron of a shell l they are σ = (4π²αω/3)[l R(l − 1)² + (l + 1) R(l + 1)²]/(2l + 1), with R the radial dipole integral to the continuum. Each orbital is given the cross-section of the element's outermost shell of that kind. Where the filled s or p shell beneath is in the valence too, states within 6 eV of that deep band's peak are given the deep shell's cross-section instead. A d or f part with no such shell in the valence is mostly the neighbours' tails, and gets no weight.

| Shell | Level in the free atom (eV) | Barns per electron at 1.5 keV | Barns per electron at 6 keV | Radius set for the sphere (Å) | Share inside it |
| --- | --- | --- | --- | --- | --- |
| O 2s | -29.2 | 934 | 18.3 | 0.85 | 0.85 |
| O 2p | -14.2 | 63.5 | 0.31 | 0.85 | 0.778 |
| Na 3s | -5.1 | 85.5 | 2.13 | 1.45 | 0.228 |
| Na 3p | -3.0 | 5.25 | 0.0344 | 1.45 | 0.0663 |
| Na 2p | -36.3 | 423 | 2.74 | 1.45 | 0.999 |
| Cs 6s | -3.6 | 82.7 | 5.76 | 1.45 | 0.0378 |
| Cs 5s | -28.9 | 1290 | 89.7 | 1.45 | 0.938 |
| Cs 6p | -2.4 | 39.5 | 1.93 | 1.45 | 0.0165 |
| Cs 5p | -17.1 | 1140 | 55.5 | 1.45 | 0.856 |
| Cs 5d | -2.4 | 231 | 3.8 | 1.45 | 0.261 |

## CsNa5O3, polymorph S1

In r²SCAN, on a 7×7×2 mesh, the highest filled level is at 1.8596 eV. The settings and the last cycles are below, and then, as a sample of VASP's projections, those of the highest filled band at the first k-point. The atoms are 6 O, 10 Na, 2 Cs, in that order.

```
ENCUT = 500
ISMEAR = 0
SIGMA = 0.03
METAGGA = R2SCAN
LORBIT = 1
RWIGS = 0.85 1.45 1.45

       N       E                     dE             d eps       ncg     rms          rms(c)
DAV:   8    -0.149005715620E+03    0.53912E-04   -0.32695E-05  2912   0.891E-02    0.162E-02
DAV:   9    -0.149005699996E+03    0.15624E-04   -0.15612E-05  2472   0.791E-02
   1 F= -.14900570E+03 E0= -.14900570E+03  d E =-.739476E-18

band    62 # energy    1.85957789 # occ.  2.00000000
ion      s     py     pz     px    dxy    dyz    dz2    dxz  x2-y2  fy3x2   fxyz   fyz2    fz3   fxz2   fzx2    fx3    tot
    1  0.000  0.000  0.000  0.000  0.000  0.000  0.000  0.000  0.000  0.000  0.000  0.000  0.000  0.000  0.000  0.000  0.000
    2  0.000  0.000  0.000  0.000  0.000  0.000  0.000  0.000  0.000  0.000  0.000  0.000  0.000  0.000  0.000  0.000  0.000
    3  0.000  0.089  0.000  0.207  0.000  0.000  0.000  0.000  0.000  0.000  0.000  0.000  0.000  0.000  0.000  0.000  0.296
    4  0.000  0.002  0.000  0.004  0.000  0.000  0.000  0.000  0.000  0.000  0.000  0.000  0.000  0.000  0.000  0.000  0.005
    5  0.000  0.002  0.000  0.004  0.000  0.000  0.000  0.000  0.000  0.000  0.000  0.000  0.000  0.000  0.000  0.000  0.005
    6  0.000  0.089  0.000  0.207  0.000  0.000  0.000  0.000  0.000  0.000  0.000  0.000  0.000  0.000  0.000  0.000  0.296
    7  0.000  0.000  0.000  0.000  0.000  0.000  0.000  0.000  0.000  0.000  0.000  0.000  0.000  0.000  0.000  0.000  0.000
    8  0.000  0.000  0.000  0.000  0.000  0.000  0.000  0.000  0.000  0.000  0.000  0.000  0.000  0.000  0.000  0.000  0.000
    9  0.000  0.000  0.000  0.000  0.000  0.000  0.000  0.000  0.000  0.000  0.000  0.000  0.000  0.000  0.000  0.000  0.000
   10  0.000  0.000  0.000  0.000  0.000  0.000  0.000  0.000  0.000  0.000  0.000  0.000  0.000  0.000  0.000  0.000  0.000
   11  0.000  0.000  0.000  0.000  0.000  0.000  0.000  0.000  0.000  0.000  0.000  0.000  0.000  0.000  0.000  0.000  0.000
   12  0.000  0.000  0.000  0.008  0.000  0.001  0.000  0.008  0.000  0.000  0.000  0.000  0.000  0.001  0.000  0.000  0.018
   13  0.000  0.004  0.000  0.001  0.000  0.003  0.000  0.002  0.000  0.000  0.000  0.000  0.000  0.000  0.000  0.001  0.011
   14  0.000  0.000  0.000  0.000  0.000  0.000  0.000  0.000  0.000  0.000  0.000  0.000  0.000  0.000  0.000  0.000  0.000
   15  0.000  0.004  0.000  0.001  0.000  0.003  0.000  0.002  0.000  0.000  0.000  0.000  0.000  0.000  0.000  0.001  0.011
   16  0.000  0.000  0.000  0.008  0.000  0.001  0.000  0.008  0.000  0.000  0.000  0.000  0.000  0.001  0.000  0.000  0.018
   17  0.000  0.003  0.000  0.007  0.000  0.001  0.000  0.003  0.000  0.000  0.000  0.000  0.000  0.000  0.000  0.001  0.015
   18  0.000  0.003  0.000  0.007  0.000  0.001  0.000  0.003  0.000  0.000  0.000  0.000  0.000  0.000  0.000  0.001  0.015
tot    0.000  0.195  0.000  0.454  0.000  0.010  0.000  0.024  0.000  0.001  0.000  0.001  0.000  0.002  0.000  0.003  0.690
```

In LAK, on a 7×7×2 mesh, the highest filled level is at 2.0019 eV. The settings and the last cycles are below, and then, as a sample of VASP's projections, those of the highest filled band at the first k-point. The atoms are 6 O, 10 Na, 2 Cs, in that order.

```
ENCUT = 500
ISMEAR = 0
SIGMA = 0.03
METAGGA = LAK
LORBIT = 1
RWIGS = 0.85 1.45 1.45

       N       E                     dE             d eps       ncg     rms          rms(c)
DAV:   9     0.912761661230E+01   -0.58404E-04   -0.11122E-04  3752   0.584E-02    0.308E-02
DAV:  10     0.912763137926E+01    0.14767E-04   -0.15622E-05  2536   0.301E-02
   1 F= 0.91276314E+01 E0= 0.91276314E+01  d E =-.394760E-11

band    62 # energy    2.00191803 # occ.  2.00000000
ion      s     py     pz     px    dxy    dyz    dz2    dxz  x2-y2  fy3x2   fxyz   fyz2    fz3   fxz2   fzx2    fx3    tot
    1  0.000  0.000  0.000  0.000  0.000  0.000  0.000  0.000  0.000  0.000  0.000  0.000  0.000  0.000  0.000  0.000  0.000
    2  0.000  0.000  0.000  0.000  0.000  0.000  0.000  0.000  0.000  0.000  0.000  0.000  0.000  0.000  0.000  0.000  0.000
    3  0.000  0.249  0.000  0.047  0.000  0.000  0.000  0.000  0.000  0.000  0.000  0.000  0.000  0.000  0.000  0.000  0.296
    4  0.000  0.004  0.000  0.001  0.000  0.000  0.000  0.000  0.000  0.000  0.000  0.000  0.000  0.000  0.000  0.000  0.004
    5  0.000  0.004  0.000  0.001  0.000  0.000  0.000  0.000  0.000  0.000  0.000  0.000  0.000  0.000  0.000  0.000  0.004
    6  0.000  0.249  0.000  0.047  0.000  0.000  0.000  0.000  0.000  0.000  0.000  0.000  0.000  0.000  0.000  0.000  0.296
    7  0.000  0.000  0.000  0.000  0.000  0.000  0.000  0.000  0.000  0.000  0.000  0.000  0.000  0.000  0.000  0.000  0.000
    8  0.000  0.000  0.000  0.000  0.000  0.000  0.000  0.000  0.000  0.000  0.000  0.000  0.000  0.000  0.000  0.000  0.000
    9  0.000  0.000  0.000  0.000  0.000  0.000  0.000  0.000  0.000  0.000  0.000  0.000  0.000  0.000  0.000  0.000  0.000
   10  0.000  0.000  0.000  0.000  0.000  0.000  0.000  0.000  0.000  0.000  0.000  0.000  0.000  0.000  0.000  0.000  0.000
   11  0.000  0.000  0.000  0.000  0.000  0.000  0.000  0.000  0.000  0.000  0.000  0.000  0.000  0.000  0.000  0.000  0.000
   12  0.000  0.001  0.000  0.002  0.000  0.002  0.000  0.002  0.000  0.001  0.000  0.000  0.000  0.000  0.000  0.000  0.008
   13  0.000  0.010  0.000  0.000  0.000  0.009  0.000  0.000  0.000  0.000  0.000  0.001  0.000  0.000  0.000  0.000  0.021
   14  0.000  0.000  0.000  0.000  0.000  0.000  0.000  0.000  0.000  0.000  0.000  0.000  0.000  0.000  0.000  0.000  0.000
   15  0.000  0.010  0.000  0.000  0.000  0.009  0.000  0.000  0.000  0.000  0.000  0.001  0.000  0.000  0.000  0.000  0.021
   16  0.000  0.001  0.000  0.002  0.000  0.002  0.000  0.002  0.000  0.001  0.000  0.000  0.000  0.000  0.000  0.000  0.008
   17  0.000  0.008  0.000  0.002  0.000  0.003  0.000  0.001  0.000  0.001  0.000  0.000  0.000  0.000  0.000  0.000  0.015
   18  0.000  0.008  0.000  0.002  0.000  0.003  0.000  0.001  0.000  0.001  0.000  0.000  0.000  0.000  0.000  0.000  0.015
tot    0.000  0.544  0.000  0.104  0.000  0.029  0.000  0.006  0.000  0.003  0.000  0.002  0.000  0.000  0.000  0.001  0.689
```

The filled states of r²SCAN, per eV and atom, summed from VASP's projections with a Gaussian of standard deviation 0.15 eV, and the two spectra in barns per eV and atom, are below. Rows with next to no filled states are left out.

| Binding energy (eV) | O s | O p | Na s | Na p | Na d | Na f | Cs s | Cs p | Cs d | At 1.5 keV | At 6 keV |
| --- | --- | --- | --- | --- | --- | --- | --- | --- | --- | --- | --- |
| -0.4 | 0.000 | 0.002 | 0.000 | 0.000 | 0.000 | 0.000 | 0.000 | 0.000 | 0.000 | 6.74 | 0.167 |
| -0.2 | 0.000 | 0.054 | 0.000 | 0.003 | 0.002 | 0.000 | 0.000 | 0.002 | 0.001 | 26.8 | 0.651 |
| 0.0 | 0.000 | 0.354 | 0.003 | 0.019 | 0.014 | 0.003 | 0.000 | 0.010 | 0.005 | 65.8 | 1.53 |
| 0.2 | 0.000 | 0.762 | 0.007 | 0.045 | 0.034 | 0.007 | 0.002 | 0.018 | 0.011 | 108 | 2.27 |
| 0.4 | 0.000 | 1.124 | 0.011 | 0.086 | 0.060 | 0.014 | 0.004 | 0.012 | 0.012 | 127 | 2.31 |
| 0.6 | 0.000 | 1.062 | 0.021 | 0.102 | 0.056 | 0.015 | 0.002 | 0.005 | 0.006 | 116 | 1.84 |
| 0.8 | 0.001 | 0.613 | 0.038 | 0.063 | 0.028 | 0.009 | 0.001 | 0.003 | 0.003 | 92.7 | 1.44 |
| 1.0 | 0.001 | 0.409 | 0.052 | 0.037 | 0.017 | 0.006 | 0.001 | 0.004 | 0.002 | 75.9 | 1.27 |
| 1.2 | 0.001 | 0.350 | 0.067 | 0.030 | 0.015 | 0.005 | 0.000 | 0.002 | 0.001 | 70.5 | 1.2 |
| 1.4 | 0.002 | 0.441 | 0.102 | 0.041 | 0.018 | 0.006 | 0.000 | 0.001 | 0.001 | 65.7 | 1.08 |
| 1.6 | 0.001 | 0.282 | 0.068 | 0.031 | 0.010 | 0.003 | 0.000 | 0.000 | 0.000 | 47.6 | 0.76 |
| 1.8 | 0.000 | 0.062 | 0.015 | 0.008 | 0.002 | 0.001 | 0.000 | 0.000 | 0.000 | 22.8 | 0.359 |
| 2.0 | 0.000 | 0.005 | 0.001 | 0.001 | 0.000 | 0.000 | 0.000 | 0.000 | 0.000 | 6.79 | 0.106 |
| 7.4 | 0.000 | 0.000 | 0.000 | 0.000 | 0.000 | 0.000 | 0.000 | 0.002 | 0.000 | 24.5 | 1.2 |
| 7.6 | 0.000 | 0.000 | 0.000 | 0.000 | 0.000 | 0.000 | 0.000 | 0.032 | 0.000 | 87.6 | 4.26 |
| 7.8 | 0.000 | 0.000 | 0.000 | 0.000 | 0.000 | 0.000 | 0.000 | 0.139 | 0.000 | 206 | 10 |
| 8.0 | 0.001 | 0.001 | 0.000 | 0.000 | 0.000 | 0.000 | 0.000 | 0.289 | 0.000 | 343 | 16.7 |
| 8.2 | 0.001 | 0.001 | 0.000 | 0.001 | 0.000 | 0.000 | 0.000 | 0.348 | 0.000 | 443 | 21.5 |
| 8.4 | 0.003 | 0.002 | 0.001 | 0.001 | 0.001 | 0.000 | 0.000 | 0.400 | 0.000 | 475 | 23.1 |
| 8.6 | 0.002 | 0.002 | 0.001 | 0.001 | 0.001 | 0.000 | 0.000 | 0.353 | 0.000 | 419 | 20.3 |
| 8.8 | 0.001 | 0.001 | 0.000 | 0.001 | 0.000 | 0.000 | 0.000 | 0.200 | 0.000 | 311 | 15.1 |
| 9.0 | 0.002 | 0.001 | 0.000 | 0.000 | 0.000 | 0.000 | 0.000 | 0.131 | 0.000 | 244 | 11.9 |
| 9.2 | 0.002 | 0.001 | 0.000 | 0.000 | 0.000 | 0.000 | 0.000 | 0.174 | 0.000 | 256 | 12.4 |
| 9.4 | 0.003 | 0.001 | 0.000 | 0.001 | 0.000 | 0.000 | 0.001 | 0.287 | 0.000 | 259 | 12.6 |
| 9.6 | 0.001 | 0.001 | 0.000 | 0.000 | 0.000 | 0.000 | 0.001 | 0.122 | 0.000 | 176 | 8.56 |
| 9.8 | 0.000 | 0.000 | 0.000 | 0.000 | 0.000 | 0.000 | 0.000 | 0.011 | 0.000 | 69.8 | 3.39 |
| 15.0 | 0.006 | 0.000 | 0.000 | 0.000 | 0.000 | 0.000 | 0.000 | 0.000 | 0.000 | 69.9 | 1.41 |
| 15.2 | 0.120 | 0.000 | 0.001 | 0.003 | 0.001 | 0.000 | 0.000 | 0.001 | 0.000 | 227 | 4.57 |
| 15.4 | 0.451 | 0.000 | 0.003 | 0.011 | 0.005 | 0.002 | 0.001 | 0.003 | 0.000 | 470 | 9.4 |
| 15.6 | 0.689 | 0.000 | 0.006 | 0.024 | 0.010 | 0.003 | 0.001 | 0.002 | 0.000 | 666 | 13.2 |
| 15.8 | 0.808 | 0.000 | 0.011 | 0.031 | 0.013 | 0.005 | 0.000 | 0.000 | 0.000 | 646 | 12.7 |
| 16.0 | 0.300 | 0.000 | 0.006 | 0.010 | 0.004 | 0.002 | 0.000 | 0.000 | 0.000 | 402 | 7.87 |
| 16.2 | 0.029 | 0.000 | 0.001 | 0.001 | 0.000 | 0.000 | 0.000 | 0.000 | 0.000 | 150 | 2.94 |
| 16.4 | 0.001 | 0.000 | 0.000 | 0.000 | 0.000 | 0.000 | 0.000 | 0.000 | 0.000 | 32.8 | 0.642 |
| 21.6 | 0.000 | 0.000 | 0.000 | 0.000 | 0.000 | 0.000 | 0.008 | 0.000 | 0.000 | 83.4 | 5.76 |
| 21.8 | 0.000 | 0.000 | 0.000 | 0.002 | 0.000 | 0.000 | 0.128 | 0.000 | 0.000 | 236 | 16.3 |
| 22.0 | 0.000 | 0.000 | 0.000 | 0.008 | 0.000 | 0.000 | 0.410 | 0.000 | 0.000 | 386 | 26.1 |
| 22.2 | 0.000 | 0.000 | 0.000 | 0.011 | 0.000 | 0.000 | 0.319 | 0.000 | 0.000 | 420 | 24.6 |
| 22.4 | 0.000 | 0.000 | 0.000 | 0.147 | 0.000 | 0.000 | 0.086 | 0.000 | 0.000 | 536 | 15.5 |
| 22.6 | 0.000 | 0.000 | 0.000 | 1.680 | 0.000 | 0.000 | 0.011 | 0.000 | 0.000 | 1060 | 11.1 |
| 22.8 | 0.003 | 0.000 | 0.000 | 5.335 | 0.001 | 0.000 | 0.007 | 0.000 | 0.000 | 1760 | 12.7 |
| 23.0 | 0.007 | 0.001 | 0.001 | 6.018 | 0.001 | 0.000 | 0.006 | 0.000 | 0.000 | 1890 | 12.8 |
| 23.2 | 0.006 | 0.000 | 0.000 | 2.802 | 0.000 | 0.000 | 0.002 | 0.000 | 0.000 | 1270 | 8.49 |
| 23.4 | 0.001 | 0.000 | 0.000 | 0.427 | 0.000 | 0.000 | 0.000 | 0.000 | 0.000 | 525 | 3.51 |
| 23.6 | 0.000 | 0.000 | 0.000 | 0.016 | 0.000 | 0.000 | 0.000 | 0.000 | 0.000 | 132 | 0.88 |

The peaks at 1.5 keV are below. A peak's place in LAK is the energy that has the same share of the electrons above it.

| Phase | Binding energy (eV) | In LAK (eV) | Height (b/eV per atom) | Made of |
| --- | --- | --- | --- | --- |
| S1 | 0.4 ± <0.1 | 0.4 | 127 | O p 60%, Cs p 20% |
| S1 | 8.4 ± 0.1 | 8.5 | 475 | Cs p 99% |
| S1 | 9.3 ± 0.1 | 9.4 | 266 | Cs p 99% |
| S1 | 15.7 ± 0.5 | 16.2 | 690 | O s 99% |
| S1 | 22.9 ± 0.3 | 23.2 | 1930 | Na p 99% |

## Na2O, a competing phase

In r²SCAN, on a 9×9×9 mesh, the highest filled level is at 0.5658 eV. The settings and the last cycles are below, and then, as a sample of VASP's projections, those of the highest filled band at the first k-point. The atoms are 1 O, 2 Na, in that order.

```
ENCUT = 500
ISMEAR = 0
SIGMA = 0.03
METAGGA = R2SCAN
LORBIT = 1
RWIGS = 0.85 1.45

       N       E                     dE             d eps       ncg     rms          rms(c)
DAV:   6    -0.172660729869E+02    0.43369E-04   -0.22572E-05  3008   0.317E-02    0.708E-03
DAV:   7    -0.172660747804E+02   -0.17935E-05   -0.17056E-06  2736   0.812E-03
   1 F= -.17266075E+02 E0= -.17266075E+02  d E =-.513123E-21

band    10 # energy    0.55233251 # occ.  2.00000000
ion      s     py     pz     px    dxy    dyz    dz2    dxz  x2-y2    tot
    1  0.000  0.183  0.398  0.041  0.000  0.000  0.000  0.000  0.000  0.622
    2  0.000  0.002  0.005  0.001  0.024  0.002  0.000  0.011  0.000  0.045
    3  0.000  0.002  0.005  0.001  0.024  0.002  0.000  0.011  0.000  0.045
tot    0.000  0.187  0.407  0.042  0.048  0.005  0.000  0.022  0.000  0.712
```

In LAK, on a 9×9×9 mesh, the highest filled level is at 0.6624 eV. The settings and the last cycles are below, and then, as a sample of VASP's projections, those of the highest filled band at the first k-point. The atoms are 1 O, 2 Na, in that order.

```
ENCUT = 500
ISMEAR = 0
SIGMA = 0.03
METAGGA = LAK
LORBIT = 1
RWIGS = 0.85 1.45

       N       E                     dE             d eps       ncg     rms          rms(c)
DAV:   8    -0.105841331443E+02    0.44382E-05   -0.20026E-06  2528   0.637E-03    0.522E-04
DAV:   9    -0.105841337082E+02   -0.56382E-06   -0.17203E-07  2768   0.162E-03
   1 F= -.10584134E+02 E0= -.10584134E+02  d E =-.209733E-20

band    10 # energy    0.64881286 # occ.  2.00000000
ion      s     py     pz     px    dxy    dyz    dz2    dxz  x2-y2    tot
    1  0.000  0.178  0.399  0.044  0.000  0.000  0.000  0.000  0.000  0.621
    2  0.000  0.002  0.005  0.001  0.024  0.003  0.000  0.011  0.000  0.045
    3  0.000  0.002  0.005  0.001  0.024  0.003  0.000  0.011  0.000  0.045
tot    0.000  0.182  0.408  0.045  0.048  0.005  0.000  0.022  0.000  0.711
```

The filled states of r²SCAN, per eV and atom, summed from VASP's projections with a Gaussian of standard deviation 0.15 eV, and the two spectra in barns per eV and atom, are below. Rows with next to no filled states are left out.

| Binding energy (eV) | O s | O p | Na s | Na p | Na d | At 1.5 keV | At 6 keV |
| --- | --- | --- | --- | --- | --- | --- | --- |
| -0.4 | 0.000 | 0.010 | 0.000 | 0.001 | 0.001 | 11.9 | 0.0644 |
| -0.2 | 0.000 | 0.226 | 0.001 | 0.017 | 0.018 | 41.1 | 0.23 |
| 0.0 | 0.000 | 1.119 | 0.006 | 0.099 | 0.081 | 83.1 | 0.493 |
| 0.2 | 0.000 | 1.454 | 0.021 | 0.153 | 0.089 | 104 | 0.685 |
| 0.4 | 0.000 | 0.792 | 0.036 | 0.091 | 0.040 | 90 | 0.721 |
| 0.6 | 0.001 | 0.398 | 0.043 | 0.042 | 0.019 | 72 | 0.774 |
| 0.8 | 0.002 | 0.377 | 0.073 | 0.035 | 0.019 | 74.5 | 1.01 |
| 1.0 | 0.002 | 0.609 | 0.142 | 0.058 | 0.027 | 82.6 | 1.21 |
| 1.2 | 0.001 | 0.442 | 0.108 | 0.049 | 0.016 | 67.9 | 1.02 |
| 1.4 | 0.000 | 0.116 | 0.029 | 0.016 | 0.003 | 35.7 | 0.538 |
| 1.6 | 0.000 | 0.012 | 0.003 | 0.002 | 0.000 | 11.6 | 0.175 |
| 14.8 | 0.002 | 0.000 | 0.000 | 0.000 | 0.000 | 74.2 | 1.45 |
| 15.0 | 0.081 | 0.000 | 0.001 | 0.004 | 0.002 | 296 | 5.78 |
| 15.2 | 0.686 | 0.000 | 0.006 | 0.030 | 0.013 | 655 | 12.8 |
| 15.4 | 1.154 | 0.000 | 0.016 | 0.046 | 0.020 | 806 | 15.7 |
| 15.6 | 0.442 | 0.000 | 0.010 | 0.015 | 0.006 | 557 | 10.9 |
| 15.8 | 0.046 | 0.000 | 0.002 | 0.001 | 0.000 | 219 | 4.27 |
| 16.0 | 0.001 | 0.000 | 0.000 | 0.000 | 0.000 | 49.2 | 0.962 |
| 21.8 | 0.000 | 0.000 | 0.000 | 0.001 | 0.000 | 62.5 | 0.405 |
| 22.0 | 0.000 | 0.000 | 0.000 | 0.088 | 0.000 | 343 | 2.22 |
| 22.2 | 0.000 | 0.000 | 0.000 | 1.540 | 0.000 | 1090 | 7.05 |
| 22.4 | 0.002 | 0.001 | 0.001 | 6.087 | 0.001 | 2040 | 13.3 |
| 22.6 | 0.008 | 0.002 | 0.001 | 7.663 | 0.002 | 2330 | 15.2 |
| 22.8 | 0.008 | 0.001 | 0.001 | 3.772 | 0.001 | 1630 | 10.6 |
| 23.0 | 0.002 | 0.000 | 0.000 | 0.566 | 0.000 | 690 | 4.52 |
| 23.2 | 0.000 | 0.000 | 0.000 | 0.020 | 0.000 | 175 | 1.15 |

The peaks at 1.5 keV are below. A peak's place in LAK is the energy that has the same share of the electrons above it.

| Phase | Binding energy (eV) | In LAK (eV) | Height (b/eV per atom) | Made of |
| --- | --- | --- | --- | --- |
| Na2O | 0.2 ± <0.1 | 0.2 | 104 | O p 84% |
| Na2O | 1.0 ± <0.1 | 1.0 | 82.6 | Na s 47%, O p 46% |
| Na2O | 15.4 ± 0.5 | 15.9 | 806 | O s 99% |
| Na2O | 22.6 ± 0.2 | 22.8 | 2330 | Na p 100% |

## Cs2O, a competing phase

In r²SCAN, on a 8×8×4 mesh, the highest filled level is at 3.3795 eV. The settings and the last cycles are below, and then, as a sample of VASP's projections, those of the highest filled band at the first k-point. The atoms are 1 O, 2 Cs, in that order.

```
ENCUT = 500
ISMEAR = 0
SIGMA = 0.03
METAGGA = R2SCAN
LORBIT = 1
RWIGS = 0.85 1.45

       N       E                     dE             d eps       ncg     rms          rms(c)
DAV:   7    -0.627624122914E+02    0.21613E-03   -0.12833E-03  3064   0.186E-01    0.501E-02
DAV:   8    -0.627624105317E+02    0.17597E-05   -0.24725E-05  2748   0.407E-02
   1 F= -.62762411E+02 E0= -.62762411E+02  d E =-.145231E-12

band    12 # energy    2.77482109 # occ.  2.00000000
ion      s     py     pz     px    dxy    dyz    dz2    dxz  x2-y2  fy3x2   fxyz   fyz2    fz3   fxz2   fzx2    fx3    tot
    1  0.000  0.478  0.000  0.066  0.000  0.000  0.000  0.000  0.000  0.000  0.000  0.000  0.000  0.000  0.000  0.000  0.544
    2  0.000  0.007  0.000  0.001  0.002  0.006  0.000  0.001  0.012  0.000  0.000  0.000  0.000  0.000  0.002  0.000  0.030
    3  0.000  0.007  0.000  0.001  0.002  0.006  0.000  0.001  0.012  0.000  0.000  0.000  0.000  0.000  0.002  0.000  0.030
tot    0.000  0.491  0.000  0.068  0.003  0.011  0.000  0.002  0.025  0.000  0.001  0.001  0.000  0.000  0.004  0.000  0.605
```

In LAK, on a 8×8×4 mesh, the highest filled level is at 3.5128 eV. The settings and the last cycles are below, and then, as a sample of VASP's projections, those of the highest filled band at the first k-point. The atoms are 1 O, 2 Cs, in that order.

```
ENCUT = 500
ISMEAR = 0
SIGMA = 0.03
METAGGA = LAK
LORBIT = 1
RWIGS = 0.85 1.45

       N       E                     dE             d eps       ncg     rms          rms(c)
DAV:   9     0.619484332465E+02    0.54660E-05   -0.27189E-05  3064   0.307E-02    0.142E-02
DAV:  10     0.619484338568E+02    0.61036E-06   -0.39168E-06  1632   0.145E-02
   1 F= 0.61948434E+02 E0= 0.61948434E+02  d E =-.905385E-14

band    12 # energy    2.91501471 # occ.  2.00000000
ion      s     py     pz     px    dxy    dyz    dz2    dxz  x2-y2  fy3x2   fxyz   fyz2    fz3   fxz2   fzx2    fx3    tot
    1  0.000  0.020  0.000  0.527  0.000  0.000  0.000  0.000  0.000  0.000  0.000  0.000  0.000  0.000  0.000  0.000  0.547
    2  0.000  0.000  0.000  0.007  0.013  0.000  0.000  0.006  0.001  0.000  0.002  0.000  0.000  0.000  0.000  0.000  0.029
    3  0.000  0.000  0.000  0.007  0.013  0.000  0.000  0.006  0.001  0.000  0.002  0.000  0.000  0.000  0.000  0.000  0.029
tot    0.000  0.021  0.000  0.540  0.026  0.000  0.000  0.012  0.001  0.000  0.004  0.000  0.000  0.001  0.000  0.000  0.606
```

The filled states of r²SCAN, per eV and atom, summed from VASP's projections with a Gaussian of standard deviation 0.15 eV, and the two spectra in barns per eV and atom, are below. Rows with next to no filled states are left out.

| Binding energy (eV) | O s | O p | Cs s | Cs p | Cs d | Cs f | At 1.5 keV | At 6 keV |
| --- | --- | --- | --- | --- | --- | --- | --- | --- |
| -0.4 | 0.000 | 0.002 | 0.000 | 0.000 | 0.000 | 0.000 | 20 | 0.734 |
| -0.2 | 0.000 | 0.062 | 0.001 | 0.006 | 0.003 | 0.000 | 86.7 | 3.13 |
| 0.0 | 0.000 | 0.527 | 0.006 | 0.047 | 0.026 | 0.002 | 228 | 8.07 |
| 0.2 | 0.000 | 1.407 | 0.015 | 0.108 | 0.076 | 0.007 | 381 | 13.2 |
| 0.4 | 0.000 | 1.742 | 0.023 | 0.105 | 0.102 | 0.011 | 420 | 14.3 |
| 0.6 | 0.000 | 1.157 | 0.023 | 0.053 | 0.069 | 0.008 | 314 | 10.6 |
| 0.8 | 0.000 | 0.384 | 0.012 | 0.013 | 0.022 | 0.003 | 160 | 5.46 |
| 1.0 | 0.000 | 0.062 | 0.003 | 0.001 | 0.003 | 0.000 | 55.4 | 1.93 |
| 1.2 | 0.000 | 0.004 | 0.000 | 0.000 | 0.000 | 0.000 | 12.8 | 0.456 |
| 7.6 | 0.000 | 0.000 | 0.000 | 0.021 | 0.000 | 0.000 | 281 | 13.7 |
| 7.8 | 0.000 | 0.001 | 0.000 | 0.360 | 0.000 | 0.000 | 981 | 47.7 |
| 8.0 | 0.004 | 0.005 | 0.001 | 1.667 | 0.001 | 0.000 | 2150 | 105 |
| 8.2 | 0.015 | 0.011 | 0.002 | 2.903 | 0.003 | 0.000 | 3130 | 152 |
| 8.4 | 0.025 | 0.015 | 0.002 | 2.719 | 0.003 | 0.000 | 3270 | 159 |
| 8.6 | 0.028 | 0.015 | 0.002 | 2.027 | 0.003 | 0.000 | 2750 | 133 |
| 8.8 | 0.022 | 0.012 | 0.002 | 1.436 | 0.002 | 0.000 | 2130 | 103 |
| 9.0 | 0.018 | 0.011 | 0.002 | 1.150 | 0.002 | 0.000 | 1710 | 83 |
| 9.2 | 0.014 | 0.014 | 0.003 | 1.173 | 0.001 | 0.000 | 1450 | 70.5 |
| 9.4 | 0.005 | 0.013 | 0.002 | 0.939 | 0.001 | 0.000 | 1100 | 53.2 |
| 9.6 | 0.001 | 0.006 | 0.001 | 0.363 | 0.000 | 0.000 | 612 | 29.7 |
| 9.8 | 0.000 | 0.001 | 0.000 | 0.050 | 0.000 | 0.000 | 227 | 11.1 |
| 10.0 | 0.000 | 0.000 | 0.000 | 0.002 | 0.000 | 0.000 | 53.2 | 2.59 |
| 15.2 | 0.001 | 0.000 | 0.000 | 0.000 | 0.000 | 0.000 | 63.3 | 1.45 |
| 15.4 | 0.057 | 0.000 | 0.001 | 0.002 | 0.000 | 0.000 | 269 | 6.09 |
| 15.6 | 0.537 | 0.000 | 0.010 | 0.015 | 0.001 | 0.000 | 639 | 14.4 |
| 15.8 | 1.152 | 0.000 | 0.015 | 0.032 | 0.003 | 0.001 | 851 | 19 |
| 16.0 | 0.533 | 0.000 | 0.005 | 0.015 | 0.002 | 0.000 | 631 | 14 |
| 16.2 | 0.048 | 0.000 | 0.000 | 0.001 | 0.000 | 0.000 | 260 | 5.73 |
| 16.4 | 0.001 | 0.000 | 0.000 | 0.000 | 0.000 | 0.000 | 59.1 | 1.29 |
| 21.4 | 0.000 | 0.000 | 0.001 | 0.000 | 0.000 | 0.000 | 115 | 7.96 |
| 21.6 | 0.000 | 0.000 | 0.063 | 0.000 | 0.000 | 0.000 | 558 | 38.7 |
| 21.8 | 0.001 | 0.000 | 0.901 | 0.001 | 0.000 | 0.000 | 1520 | 105 |
| 22.0 | 0.003 | 0.001 | 2.582 | 0.002 | 0.000 | 0.000 | 2330 | 161 |
| 22.2 | 0.005 | 0.000 | 1.812 | 0.001 | 0.000 | 0.000 | 2060 | 143 |
| 22.4 | 0.003 | 0.000 | 0.449 | 0.000 | 0.000 | 0.000 | 1080 | 74.6 |
| 22.6 | 0.000 | 0.000 | 0.042 | 0.000 | 0.000 | 0.000 | 341 | 23.6 |
| 22.8 | 0.000 | 0.000 | 0.001 | 0.000 | 0.000 | 0.000 | 66 | 4.56 |

The peaks at 1.5 keV are below. A peak's place in LAK is the energy that has the same share of the electrons above it.

| Phase | Binding energy (eV) | In LAK (eV) | Height (b/eV per atom) | Made of |
| --- | --- | --- | --- | --- |
| Cs2O | 0.3 ± <0.1 | 0.3 | 420 | Cs p 50%, O p 26%, Cs d 16% |
| Cs2O | 8.3 ± <0.1 | 8.3 | 3310 | Cs p 99% |
| Cs2O | 15.8 ± 0.5 | 16.3 | 851 | O s 92% |
| Cs2O | 22.1 ± <0.1 | 22.1 | 2340 | Cs s 100% |

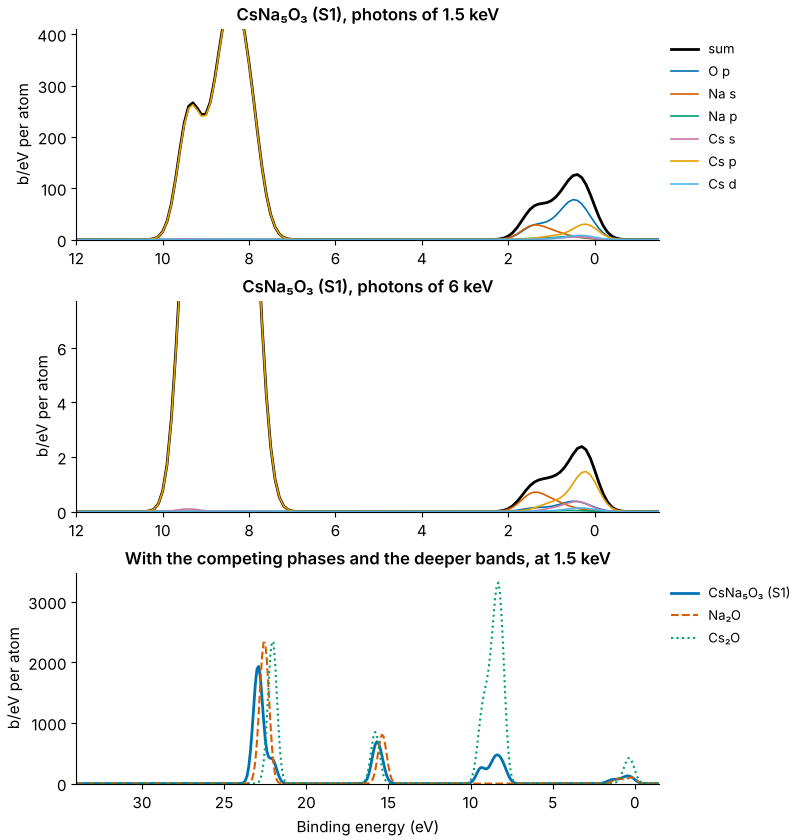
The valence photoemission of CsNa5O3 (S1) in r²SCAN without spin–orbit coupling, by orbital at two photon energies, and beside its competing phases. Each crystal's energies are counted from its own valence top, or Fermi level if it has no gap, and lines are drawn 0.6 eV wide. The first two panels are scaled to the upper band, so a deeper peak may run off them.

## Wall times

Each is the whole time from the start to the converged result. Like runs can differ several times over from one machine to another.

```
VASP, r²SCAN, valence states, CsNa5O3 (S1), 18 atoms, 500 eV, 7×7×2 k-points: 1.7 min on 16 virtual CPU cores (AMD EPYC)
VASP, LAK, valence states, CsNa5O3 (S1), 18 atoms, 500 eV, 7×7×2 k-points: 2.3 min on 16 virtual CPU cores (AMD EPYC)
VASP, r²SCAN, valence states, Na2O, 3 atoms, 500 eV, 9×9×9 k-points: 0.37 min on 16 virtual CPU cores (Intel(R) Xeon(R) Processor @ 2.80GHz)
VASP, LAK, valence states, Na2O, 3 atoms, 500 eV, 9×9×9 k-points: 0.47 min on 16 virtual CPU cores (Intel(R) Xeon(R) Processor @ 2.80GHz)
VASP, r²SCAN, valence states, Cs2O, 3 atoms, 500 eV, 8×8×4 k-points: 1.1 min on 16 virtual CPU cores (AMD EPYC)
VASP, LAK, valence states, Cs2O, 3 atoms, 500 eV, 8×8×4 k-points: 0.60 min on 16 virtual CPU cores (AMD EPYC)
```
